# The orderings of YMnCNO3 on framework F3

The nominal charges in YMnCNO3 are Y +3, Mn +2, C +4, N -3 and O -2. This lists ways in which its elements can be arranged on one framework, each relaxed, atoms and cell together. These energies come from a learned interatomic potential, not from DFT, and are for static structures at zero pressure.

Framework F3 was taken from state S9. In its cell of 56 atoms, Mn and Y share sites, which gives 12870 arrangements. With the shared sites taken as alike it has space group P1, and 2 symmetry operations map the cell on itself. 776 distinct ones were relaxed. A lattice cluster expansion proposed most of them, by importance sampling, but every energy is the potential's own. In 28 the atoms left the framework as they relaxed.

The mean cell, in Å and degrees: a 6.893, b 8.772, c 11.684, α 85.8, β 100.9, γ 84.5
Its other atoms, in fractional coordinates:
C 0.490 0.502 0.070
C 0.728 0.736 0.818
C 0.483 0.957 0.557
C 0.250 0.240 0.308
C 0.992 0.504 0.069
C 0.226 0.732 0.819
C 0.984 0.954 0.559
C 0.751 0.235 0.305
N 0.731 0.612 0.779
N 0.726 0.861 0.858
N 0.246 0.151 0.232
N 0.252 0.330 0.382
N 0.231 0.605 0.784
N 0.222 0.859 0.853
N 0.750 0.146 0.229
N 0.750 0.324 0.380
O 0.994 0.404 0.999
O 0.526 0.450 0.585
O 0.360 0.283 0.753
O 0.530 0.636 0.046
O 0.703 0.164 0.931
O 0.438 0.460 0.164
O 0.508 0.992 0.462
O 0.015 0.954 0.081
O 0.692 0.643 0.423
O 0.462 0.062 0.621
O 0.363 0.784 0.249
O 0.480 0.822 0.591
O 0.497 0.404 0.998
O 0.032 0.452 0.572
O 0.869 0.288 0.750
O 0.038 0.635 0.043
O 0.194 0.159 0.939
O 0.937 0.469 0.162
O 0.020 0.988 0.463
O 0.516 0.958 0.070
O 0.195 0.657 0.416
O 0.951 0.061 0.622
O 0.857 0.782 0.253
O 0.983 0.817 0.595
The shared sites:
1 0.276 0.824 0.063
2 0.622 0.383 0.823
3 0.434 0.556 0.345
4 0.434 0.186 0.090
5 0.306 0.278 0.572
6 0.618 0.880 0.314
7 0.445 0.048 0.850
8 0.753 0.636 0.597
9 0.779 0.818 0.069
10 0.125 0.382 0.829
11 0.937 0.551 0.350
12 0.934 0.185 0.085
13 0.810 0.286 0.569
14 0.119 0.885 0.313
15 0.945 0.055 0.845
16 0.255 0.631 0.597

Each line gives the elements on the shared sites in that order, the space group before relaxing if it isn't P1, the number of arrangements that symmetry makes the same as this one, the relaxed volume in Å³/atom, and the energy in meV per atom above the lowest state of YMnCNO3 that the search found. These are the 100 lowest of the 776, in no order.

Y Y Y Mn Mn Y Mn Mn Y Mn Mn Y Mn Y Y Mn, ×2, 12.04, +14.9
Y Y Y Mn Mn Y Y Mn Y Mn Y Mn Mn Y Mn Mn, ×2, 12.10, +19.3
Mn Y Y Y Mn Y Y Mn Mn Y Y Mn Mn Mn Y Mn, ×2, 12.16, +15.0
Mn Y Y Mn Mn Y Y Y Mn Y Mn Mn Mn Y Y Mn, ×2, 12.28, +15.1
Y Y Y Mn Mn Y Mn Mn Mn Mn Y Y Mn Y Y Mn, ×2, 12.03, +14.7
Y Mn Y Y Mn Y Y Mn Y Y Mn Mn Mn Y Mn Mn, ×2, 12.09, +21.6
Mn Y Y Y Mn Mn Y Mn Y Y Y Mn Mn Mn Y Mn, ×2, 12.15, +20.5
Mn Mn Y Mn Mn Y Y Mn Mn Y Y Mn Mn Y Y Y, ×2, 12.23, +19.9
Y Y Y Mn Mn Y Y Mn Y Mn Y Mn Mn Mn Y Mn, ×2, 12.27, +21.4
Mn Y Y Y Mn Y Mn Mn Mn Y Mn Y Mn Y Y Mn, ×2, 12.12, +21.0
Mn Y Y Y Mn Y Y Mn Mn Y Y Mn Mn Y Mn Mn, ×2, 12.10, +13.2
Mn Y Y Y Mn Y Mn Mn Y Y Y Mn Mn Mn Y Mn, ×2, 12.21, +16.9
Y Y Y Mn Mn Y Y Mn Mn Mn Mn Y Mn Y Y Mn, ×2, 12.06, +20.2
Mn Y Y Mn Mn Y Y Y Mn Y Mn Y Mn Y Mn Mn, ×2, 12.12, +18.9
Y Y Y Mn Mn Mn Y Y Mn Mn Y Y Mn Y Mn Mn, ×2, 12.29, +20.8
Y Y Y Mn Mn Mn Y Mn Mn Mn Y Y Mn Y Y Mn, ×2, 12.23, +17.4
Mn Y Y Mn Mn Y Y Mn Mn Y Mn Y Mn Y Y Mn, ×2, 12.15, +14.1
Y Y Y Mn Mn Mn Y Mn Y Mn Mn Y Mn Y Y Mn, ×2, 12.29, +21.6
Y Y Y Mn Y Mn Y Mn Mn Y Y Mn Mn Y Mn Mn, ×2, 12.07, +19.6
Y Y Y Y Mn Y Mn Mn Y Mn Y Mn Mn Y Mn Mn, ×2, 12.03, +14.5
Mn Y Y Mn Mn Y Y Mn Y Y Y Y Mn Mn Mn Mn, ×2, 12.16, +21.1
Mn Y Mn Mn Mn Y Y Mn Y Y Y Mn Y Mn Y Mn, ×2, 12.09, +19.2
Y Mn Y Mn Mn Mn Y Mn Mn Y Y Y Mn Y Y Mn, ×2, 12.27, +18.8
Mn Y Y Y Mn Y Mn Mn Y Y Y Mn Mn Y Mn Mn, ×2, 12.01, +13.7
Y Y Mn Mn Y Y Mn Mn Y Y Mn Mn Y Y Mn Mn, ×1, 12.21, +21.3
Y Y Y Y Mn Y Mn Mn Mn Y Y Mn Mn Mn Y Mn, ×2, 12.18, +16.8
Mn Y Y Mn Y Y Y Mn Y Y Mn Mn Mn Mn Y Mn, ×2, 12.03, +20.2
Mn Y Y Mn Mn Y Mn Mn Mn Y Y Mn Mn Y Y Y, ×2, 12.23, +16.5
Y Y Y Mn Mn Y Mn Mn Y Y Y Mn Mn Y Mn Mn, ×1, 12.07, +18.3
Mn Y Y Mn Y Mn Y Mn Y Y Y Mn Mn Y Mn Mn, ×2, 12.11, +18.6
Y Y Y Mn Mn Y Y Mn Mn Y Y Y Mn Mn Mn Mn, ×2, 12.14, +18.8
Y Y Y Y Mn Y Mn Mn Mn Y Y Mn Mn Y Mn Mn, ×2, 12.01, +15.1
Mn Y Y Y Mn Y Mn Y Mn Mn Mn Mn Y Mn Y Y, ×2, 12.19, +21.4
Y Y Mn Mn Y Mn Y Mn Mn Mn Mn Y Y Y Y Mn, ×2, 12.12, +20.2
Mn Y Y Mn Y Y Y Mn Mn Y Y Mn Mn Y Mn Mn, ×2, 12.21, +19.0
Mn Y Y Mn Mn Y Y Mn Mn Y Mn Mn Mn Y Y Y, ×2, 12.27, +15.9
Mn Y Y Mn Mn Y Y Mn Mn Y Y Mn Y Mn Y Mn, ×2, 12.10, +15.8
Y Y Y Mn Mn Mn Y Mn Y Y Y Mn Mn Y Mn Mn, ×2, 12.18, +15.7
Y Y Y Mn Mn Y Y Mn Mn Y Y Mn Mn Y Mn Mn, ×2, 12.10, +9.3
Mn Y Y Mn Mn Mn Y Mn Mn Y Y Mn Mn Y Y Y, ×2, 12.25, +17.4
Mn Y Mn Mn Y Y Y Y Mn Y Y Mn Y Mn Mn Mn, ×2, 11.88, +18.7
Y Y Y Mn Mn Y Y Mn Y Y Mn Mn Mn Y Mn Mn, ×2, 12.11, +21.1
Mn Y Y Mn Y Mn Y Mn Mn Y Mn Y Mn Y Y Mn, ×2, 12.21, +19.9
Y Y Y Mn Mn Y Y Mn Mn Y Y Mn Mn Mn Y Mn, ×2, 12.11, +8.6
Mn Y Y Y Mn Y Y Mn Mn Y Mn Mn Y Mn Y Mn, ×2, 12.21, +21.6
Mn Y Y Y Mn Y Y Mn Y Mn Y Mn Mn Y Mn Mn, ×2, 12.06, +19.7
Mn Mn Y Mn Mn Y Y Y Mn Y Y Mn Mn Y Y Mn, ×2, 12.26, +18.0
Mn Mn Y Mn Mn Y Mn Mn Y Y Y Y Mn Y Y Mn, ×2, 12.02, +17.7
Mn Y Y Y Mn Y Y Mn Mn Mn Y Y Mn Y Mn Mn, ×2, 11.94, +18.5
Mn Y Y Y Mn Mn Y Y Mn Mn Mn Y Mn Y Y Mn, ×2, 12.22, +20.0
Mn Y Mn Mn Mn Y Y Mn Y Y Y Mn Mn Y Y Mn, ×2, 12.11, +12.7
Mn Y Y Mn Y Y Y Mn Mn Y Mn Mn Mn Y Y Mn, ×2, 12.29, +17.7
Mn Y Mn Y Mn Mn Y Mn Y Y Y Mn Mn Y Y Mn, ×2, 12.19, +18.8
Mn Y Y Mn Mn Y Y Mn Y Mn Y Y Mn Y Mn Mn, ×2, 12.08, +18.7
Y Y Y Mn Mn Y Mn Mn Y Y Mn Mn Mn Y Y Mn, ×2, 12.12, +20.2
Y Y Y Mn Mn Y Y Mn Mn Y Mn Y Mn Y Mn Mn, ×2, 12.10, +13.4
Y Y Y Mn Mn Y Mn Mn Mn Y Y Mn Mn Y Y Mn, ×2, 12.09, +8.9
Mn Mn Y Y Mn Y Y Mn Mn Y Y Y Mn Y Mn Mn, ×2, 11.97, +18.5
Y Y Y Mn Mn Y Mn Mn Mn Y Y Y Mn Mn Y Mn, ×2, 12.14, +18.2
Mn Y Y Mn Mn Mn Y Mn Mn Y Y Mn Y Y Y Mn, ×2, 12.24, +17.2
Mn Mn Y Mn Mn Y Y Y Y Y Y Mn Mn Y Mn Mn, ×2, 12.15, +20.9
Mn Y Y Y Mn Y Y Mn Mn Mn Y Mn Mn Y Y Mn, ×2, 12.05, +15.7
Mn Mn Y Mn Mn Y Y Mn Y Y Y Mn Mn Y Y Mn, ×2, 12.13, +13.1
Mn Y Y Mn Y Y Mn Mn Mn Y Y Mn Mn Y Y Mn, ×2, 12.20, +18.1
Mn Y Y Mn Mn Y Y Mn Mn Y Y Mn Mn Mn Y Y, ×2, 12.22, +18.2
Y Y Mn Y Mn Y Y Mn Mn Mn Y Y Mn Y Mn Mn, ×2, 12.01, +17.9
Y Y Y Mn Mn Mn Y Mn Mn Y Y Mn Mn Y Y Mn, ×2, 12.11, +10.5
Mn Y Y Mn Mn Y Y Mn Mn Y Y Mn Mn Y Mn Y, ×2, 12.27, +16.6
Mn Y Y Y Y Mn Mn Mn Mn Y Y Mn Mn Y Y Mn, ×2, 11.91, +19.3
Y Y Y Mn Mn Mn Y Mn Y Y Mn Mn Mn Y Y Mn, ×2, 12.17, +19.2
Mn Y Y Mn Mn Y Mn Mn Mn Y Y Y Y Mn Y Mn, ×2, 12.11, +20.5
Mn Y Y Mn Mn Y Y Mn Y Mn Y Mn Mn Y Y Mn, ×2, 12.16, +15.3
Mn Mn Y Y Mn Y Y Mn Mn Y Y Mn Mn Y Y Mn, ×2, 12.07, +15.9
Mn Mn Y Y Mn Y Y Mn Y Y Mn Mn Mn Y Y Mn, ×2, 12.13, +19.5
Y Y Y Mn Y Mn Mn Mn Y Y Mn Mn Mn Y Y Mn, ×2, 12.21, +20.0
Mn Y Y Y Mn Mn Y Mn Mn Y Y Mn Mn Y Y Mn, ×2, 12.20, +14.4
Mn Y Y Mn Mn Y Mn Mn Y Y Y Y Mn Mn Y Mn, ×2, 12.11, +20.6
Mn Y Y Y Mn Mn Y Mn Y Y Mn Mn Mn Y Y Mn, ×2, 12.17, +20.2
Mn Y Y Y Mn Y Y Mn Mn Y Mn Mn Mn Y Y Mn, ×2, 12.15, +15.2
Mn Y Mn Mn Y Mn Y Mn Y Y Y Mn Mn Y Y Mn, ×2, 12.22, +18.7
Y Y Y Mn Mn Mn Y Mn Y Mn Y Mn Mn Y Y Mn, ×2, 12.24, +20.8
Mn Y Y Mn Mn Y Y Mn Y Y Mn Mn Mn Y Y Mn, ×2, 12.06, +14.2
Y Y Y Mn Mn Y Y Y Mn Mn Y Mn Mn Y Mn Mn, ×2, 12.16, +20.5
Mn Y Mn Mn Y Y Y Mn Mn Y Y Mn Mn Y Y Mn, ×2, 12.25, +20.2
Mn Mn Y Mn Mn Y Y Mn Mn Y Y Mn Y Y Y Mn, ×2, 12.11, +19.1
Y Y Mn Y Mn Y Mn Mn Mn Y Y Mn Mn Y Y Mn, ×2, 12.09, +19.3
Mn Y Y Mn Mn Y Y Mn Mn Y Y Mn Mn Y Y Mn, ×1, 12.11, +2.2
Y Y Mn Mn Mn Mn Y Mn Y Y Y Mn Mn Y Y Mn, ×2, 12.21, +20.6
Mn Y Y Y Mn Mn Y Mn Mn Y Y Y Mn Y Mn Mn, ×2, 12.22, +21.3
Y Y Y Y Mn Y Mn Mn Mn Mn Y Mn Mn Y Y Mn, ×2, 12.07, +13.9
Y Y Y Y Mn Y Y Mn Mn Mn Mn Y Mn Y Mn Mn, ×2, 12.02, +20.2
Mn Y Mn Y Y Y Mn Mn Mn Y Y Mn Mn Y Y Mn, ×2, 12.16, +20.9
Y Mn Y Mn Mn Y Y Mn Mn Y Y Y Mn Y Mn Mn, ×2, 12.11, +14.5
Mn Y Y Y Mn Y Y Mn Mn Y Mn Y Mn Y Mn Mn, ×2, 12.13, +21.5
Y Y Y Mn Mn Y Mn Mn Mn Y Y Mn Mn Y Mn Y, ×2, 12.02, +20.5
Y Y Y Mn Mn Y Mn Mn Y Mn Y Mn Mn Y Y Mn, ×2, 12.20, +16.8
Mn Y Y Mn Mn Y Y Mn Mn Y Y Y Mn Y Mn Mn, ×2, 12.07, +7.3
Mn Y Y Y Mn Y Mn Y Mn Y Y Mn Mn Mn Y Mn, ×2, 12.28, +21.4
Mn Mn Y Y Mn Y Mn Y Y Mn Y Mn Y Mn Mn Y, ×2, 12.19, +20.1
Mn Mn Y Mn Y Y Y Mn Mn Y Y Mn Mn Y Y Mn, ×2, 12.18, +19.1

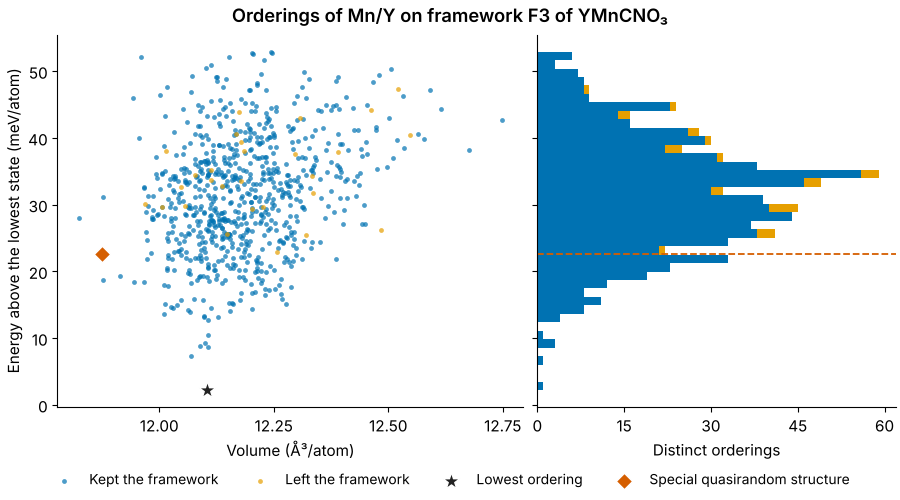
A sample of 776 orderings of Mn/Y in the 56-atom cell of framework F3, weighted towards low energies, lies from +2.2 to +52.9 meV/atom once relaxed. The special quasirandom structure lies at +22.6. In 28 the atoms left the framework.
